# The statistical mechanics of Y12ZnSn4

Y12ZnSn4 is treated as an alloy, with no charges. This works out the orderings within each of its polymorphs, which polymorph is lowest at each temperature, and whether it would split into other compounds. These energies come from a learned interatomic potential, not from DFT, and are for static structures at zero pressure. Heights are in meV per atom above the lowest state that the search found. A structure is given by its space group, its conventional cell in Å and degrees, and one atom of each site, with its Wyckoff position and fractional coordinates. Wave vectors and meshes refer to the primitive cell that was calculated, which isn't always the one printed. An atom's neighbours are those within 1.2 times the distance of its nearest, with each distance scaled by the two atoms' covalent radii, and any within the sum of those radii.

## Exchanges

The energy in eV to exchange two atoms and relax, from the cheapest to the dearest exchange tried:
In S1, in a cell of 34 atoms: Zn with Y, 1.25 to 2.39; Zn with Sn, 0.18 to 0.65; Y with Sn, 2.40 to 3.40.
In S8, in a cell of 34 atoms: Zn with Y, 0.18 to 3.57; Zn with Sn, 0.32 to 0.41; Y with Sn, 2.15 to 3.41.
In S11, in a cell of 34 atoms: Zn with Y, 0.48 to 3.16; Zn with Sn, 0.28 to 0.50; Y with Sn, 1.48 to 3.76.

## Framework F1

Framework F1 was taken from state S1. In its cell of 34 atoms, Zn and Sn share sites, which gives 45 arrangements. With the shared sites taken as alike it has space group C2/m, and 8 symmetry operations map the cell on itself. Symmetry leaves 13 distinct ones, and all were relaxed.

The lowest ordering of F1:
C2/m; a 14.069, b 9.682, c 8.077, α 90.0, β 118.7, γ 90.0
Y 8j 0.790 0.309 0.733
Y 8j 0.056 0.677 0.739
Y 4i 0.581 0.500 0.393
Y 4i 0.308 0.500 0.014
Zn 2b 0.000 0.500 0.000
Sn 4g 0.000 0.156 0.000
Sn 4i 0.175 0.500 0.556
Y has 11 to 13 neighbours at 3.05–3.88 Å; Zn has 8 neighbours at 3.10–3.26 Å (uncounted ones from 3.33, among them Sn); Sn has 9 or 10 neighbours at 3.02–3.42 Å (uncounted ones from 3.33, among them Zn).
Volume 28.37 Å³/atom. Energy 0.0 meV/atom.

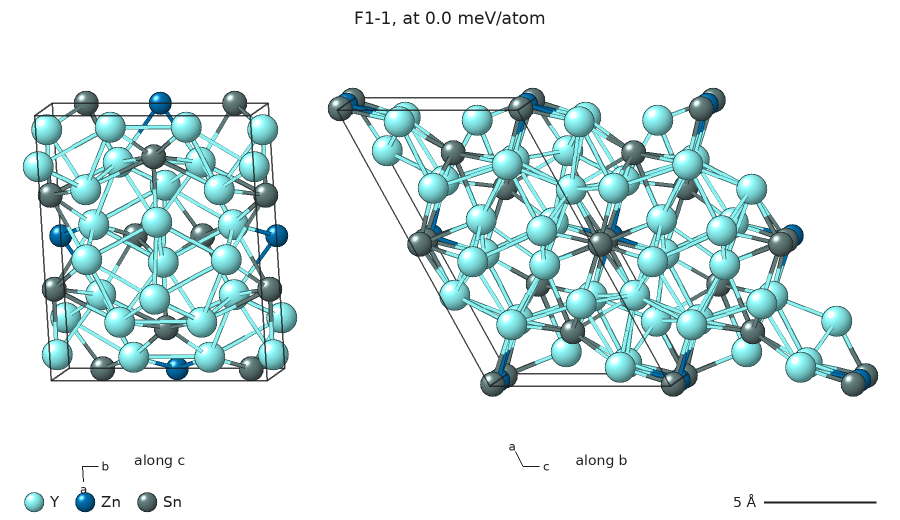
F1-1, at 0.0 meV/atom, seen along c (left) and along b (right), with its conventional cell outlined.

The special quasirandom structure of F1, relaxed:
P1; a 9.203, b 9.205, c 13.845, α 92.7, β 108.5, γ 116.9
Y 0.488 0.830 0.928
Y 0.901 0.056 0.574
Y 0.372 0.440 0.185
Y 0.627 0.048 0.311
Y 0.081 0.800 0.885
Y 0.735 0.809 0.189
Y 0.102 0.433 0.930
Y 0.519 0.673 0.576
Y 0.808 0.997 0.803
Y 0.268 0.684 0.311
Y 0.919 0.696 0.614
Y 0.193 0.510 0.702
Y 0.484 0.330 0.429
Y 0.901 0.550 0.071
Y 0.378 0.962 0.694
Y 0.622 0.548 0.812
Y 0.082 0.306 0.387
Y 0.738 0.316 0.695
Y 0.097 0.945 0.427
Y 0.511 0.171 0.069
Y 0.809 0.492 0.300
Y 0.255 0.186 0.816
Y 0.919 0.192 0.117
Y 0.196 0.006 0.200
Zn 0.681 0.216 0.897
Zn 0.147 0.144 0.001
Sn 0.846 0.347 0.502
Sn 0.677 0.715 0.395
Sn 0.324 0.780 0.105
Sn 0.501 0.001 0.502
Sn 0.157 0.658 0.502
Sn 0.855 0.850 0.002
Sn 0.321 0.283 0.607
Sn 0.501 0.495 0.001
Y has 11 to 13 neighbours at 3.01–4.23 Å (uncounted ones from 3.50); Zn has 9 or 10 neighbours at 2.82–3.59 Å (uncounted ones from 3.40); Sn has 8 to 10 neighbours at 2.82–3.53 Å (uncounted ones from 3.31).
Volume 28.43 Å³/atom. Energy +23.7 meV/atom.

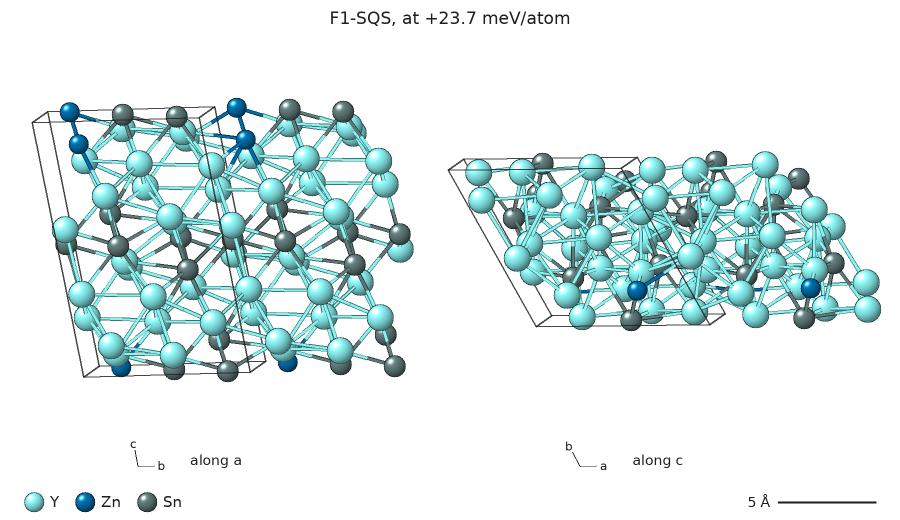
F1-SQS, at +23.7 meV/atom, seen along a (left) and along c (right), with its conventional cell outlined.

## Framework F2

Framework F2 was taken from state S8. In its cell of 34 atoms, Zn and Y share sites, which gives 325 arrangements. With the shared sites taken as alike it has space group Cm, and 2 symmetry operations map the cell on itself. Symmetry leaves 225 distinct ones, and all were relaxed. In 169 the atoms left the framework as they relaxed.

At 300 K, kT = 0.02585 eV. For F2, the 10 largest terms g exp(−ΔE/kT), with ΔE in eV for the cell of 34 atoms above its lowest ordering, and g the number of arrangements that an ordering stands for:
1 × exp(−0.0000/0.02585) = 1
1 × exp(−0.0004/0.02585) = 0.9843
1 × exp(−0.0009/0.02585) = 0.9664
1 × exp(−0.0010/0.02585) = 0.9638
1 × exp(−0.0176/0.02585) = 0.5066
2 × exp(−0.1825/0.02585) = 0.00172
2 × exp(−0.1825/0.02585) = 0.001718
2 × exp(−0.1825/0.02585) = 0.001718
2 × exp(−0.1825/0.02585) = 0.001716
2 × exp(−0.1826/0.02585) = 0.001711
The other 215 orderings add 0.005128.
Z = 4.435, so F = −kT ln Z = -0.0385 eV for the cell, or -1.13 meV/atom. The mean ΔE is 0.0031 eV, so S = ln Z + ⟨ΔE⟩/kT = 1.490 + 0.119 = 1.608 k for the cell, against ln 325 = 5.784 k for a random arrangement.

At 900 K, kT = 0.07756 eV. For F2, the 10 largest terms g exp(−ΔE/kT), with ΔE in eV for the cell of 34 atoms above its lowest ordering, and g the number of arrangements that an ordering stands for:
1 × exp(−0.0000/0.07756) = 1
1 × exp(−0.0004/0.07756) = 0.9948
1 × exp(−0.0009/0.07756) = 0.9887
1 × exp(−0.0010/0.07756) = 0.9878
1 × exp(−0.0176/0.07756) = 0.7972
2 × exp(−0.1825/0.07756) = 0.1902
2 × exp(−0.1825/0.07756) = 0.1901
2 × exp(−0.1825/0.07756) = 0.1901
2 × exp(−0.1825/0.07756) = 0.19
2 × exp(−0.1826/0.07756) = 0.1899
The other 215 orderings add 0.7861.
Z = 6.505, so F = −kT ln Z = -0.1452 eV for the cell, or -4.27 meV/atom. The mean ΔE is 0.0567 eV, so S = ln Z + ⟨ΔE⟩/kT = 1.873 + 0.731 = 2.603 k for the cell, against ln 325 = 5.784 k for a random arrangement.

For F2 against temperature: the mean energy and the free energy of the arrangements (meV/atom above the lowest state, without vibrations), their entropy and heat capacity (k per atom), the lowest ordering's share, and the Warren–Cowley parameters of nearest shared sites (Zn-Y), which are negative where unlike neighbours are commoner than by chance. Where the atoms' sizes differ much, that shell can miss the longer bonds, and since the parameters are normalised by the overall composition they can then pass their usual bounds. An ordering's symmetry copies count as arrangements here. A random arrangement's entropy is 0.170 k per atom.
100 K: E +9.7, F +9.3, S 0.044, C 0.004, lowest 26%, α -1.43; 3.4% has left the framework
200 K: E +9.7, F +8.9, S 0.046, C 0.003, lowest 24%, α -1.35; 8.5% has left the framework
300 K: E +9.8, F +8.5, S 0.047, C 0.006, lowest 23%, α -1.30; 12% has left the framework
450 K: E +9.9, F +7.9, S 0.052, C 0.021, lowest 21%, α -1.26; 17% has left the framework
600 K: E +10.3, F +7.2, S 0.060, C 0.035, lowest 19%, α -1.22; 23% has left the framework
750 K: E +10.8, F +6.3, S 0.069, C 0.042, lowest 17%, α -1.18; 31% has left the framework
900 K: E +11.3, F +5.4, S 0.077, C 0.042, lowest 15%, α -1.13; 39% has left the framework
1050 K: E +11.9, F +4.4, S 0.083, C 0.040, lowest 14%, α -1.09; 46% has left the framework
1200 K: E +12.4, F +3.3, S 0.088, C 0.037, lowest 12%, α -1.06; 52% has left the framework
1500 K: E +13.3, F +0.9, S 0.096, C 0.033, lowest 10%, α -0.99; 61% has left the framework
1800 K: E +14.1, F -1.7, S 0.102, C 0.031, lowest 8.3%, α -0.94; 67% has left the framework

The lowest ordering of F2:
Cm; a 20.533, b 9.232, c 14.525, α 90.0, β 134.9, γ 90.0
Y 4b 0.252 0.249 0.506
Y 2a 0.750 0.000 0.306
Y 2a 0.752 0.500 0.309
Y 2a 0.255 0.500 0.705
Y 2a 0.250 0.000 0.702
Y 2a 0.054 0.500 0.311
Y 2a 0.054 0.000 0.307
Y 2a 0.951 0.500 0.707
Y 4b 0.123 0.801 0.754
Y 2a 0.991 0.000 0.484
Y 2a 0.017 0.500 0.535
Y 2a 0.514 0.500 0.007
Y 2a 0.988 0.500 0.007
Y 2a 0.198 0.500 0.899
Y 2a 0.805 0.500 0.007
Y 4b 0.879 0.198 0.010
Y 4b 0.875 0.706 0.256
Y 4b 0.629 0.206 0.009
Y 2a 0.948 0.000 0.700
Zn 2a 0.679 0.500 0.033
Zn 2a 0.843 0.000 0.176
Sn 4b 0.899 0.250 0.504
Sn 4b 0.402 0.250 0.806
Sn 4b 0.103 0.251 0.209
Sn 4b 0.102 0.750 0.506
Y has 8 to 15 neighbours at 2.84–4.27 Å (uncounted ones from 3.31); Zn has 5 neighbours at 2.84–3.27 Å; Sn has 9 neighbours at 3.06–3.35 Å.
Volume 28.66 Å³/atom. Energy +9.7 meV/atom.

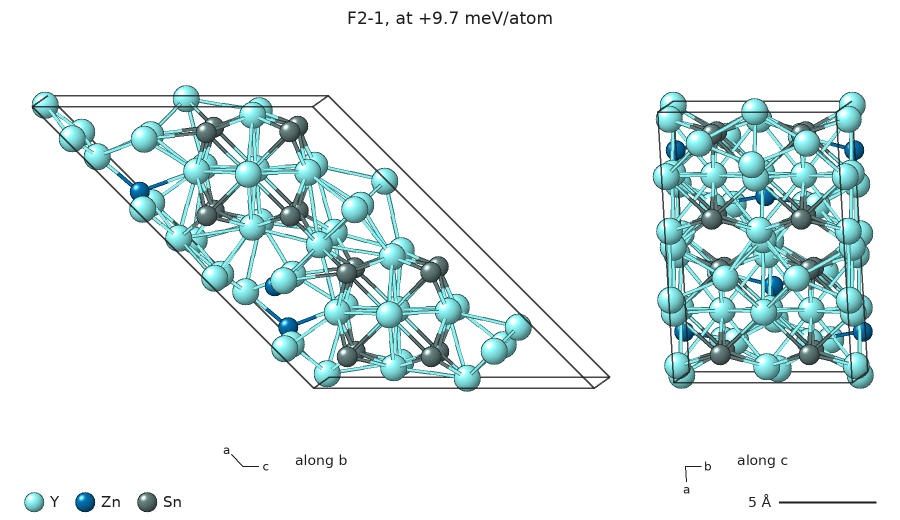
F2-1, at +9.7 meV/atom, seen along b (left) and along c (right), with its conventional cell outlined.

The special quasirandom structure of F2, relaxed:
P1; a 9.080, b 11.287, c 11.349, α 82.3, β 66.6, γ 67.1
Y 0.052 0.005 0.238
Y 0.216 0.668 0.818
Y 0.969 0.497 0.992
Y 0.496 0.500 0.988
Y 0.517 0.722 0.201
Y 0.042 0.692 0.182
Y 0.909 0.307 0.793
Y 0.448 0.295 0.783
Y 0.779 0.691 0.780
Y 0.235 0.296 0.182
Y 0.825 0.256 0.482
Y 0.467 0.524 0.493
Y 0.000 0.479 0.487
Y 0.998 0.996 0.974
Y 0.486 0.997 0.971
Y 0.247 0.033 0.418
Y 0.691 0.995 0.558
Y 0.907 0.001 0.723
Y 0.657 0.746 0.464
Y 0.407 0.258 0.467
Y 0.285 0.053 0.708
Y 0.092 0.758 0.474
Y 0.737 0.304 0.181
Y 0.656 0.002 0.235
Zn 0.467 0.795 0.736
Zn 0.284 0.820 0.593
Sn 0.338 0.503 0.283
Sn 0.134 0.203 0.982
Sn 0.828 0.799 0.995
Sn 0.632 0.510 0.691
Sn 0.145 0.475 0.691
Sn 0.332 0.793 0.999
Sn 0.633 0.198 0.988
Sn 0.833 0.500 0.285
Y has 8 to 16 neighbours at 2.78–4.40 Å (uncounted ones from 3.42); Zn has 5 or 8 neighbours at 2.67–3.22 Å (uncounted ones from 2.67); Sn has 8 or 9 neighbours at 2.74–3.62 Å (uncounted ones from 2.99).
Volume 28.90 Å³/atom. Energy +34.5 meV/atom.

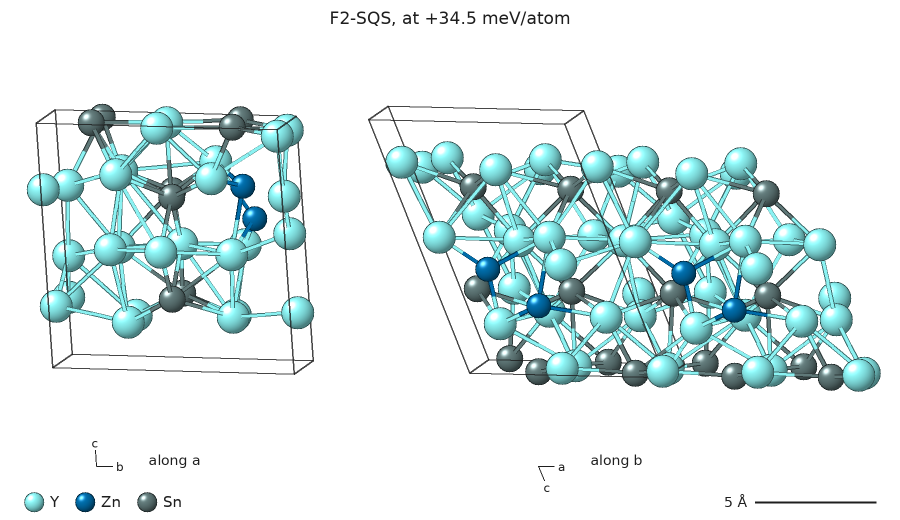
F2-SQS, at +34.5 meV/atom, seen along a (left) and along b (right), with its conventional cell outlined.

## Framework F3

Framework F3 was taken from state S11. In its cell of 34 atoms, Zn and Sn share sites, which gives 45 arrangements. With the shared sites taken as alike it has space group P-1, and 2 symmetry operations map the cell on itself. Symmetry leaves 25 distinct ones, and all were relaxed.

At 300 K, kT = 0.02585 eV. For F3, the 10 largest terms g exp(−ΔE/kT), with ΔE in eV for the cell of 34 atoms above its lowest ordering, and g the number of arrangements that an ordering stands for:
1 × exp(−0.0000/0.02585) = 1
2 × exp(−0.2854/0.02585) = 3.211e-05
2 × exp(−0.2867/0.02585) = 3.054e-05
2 × exp(−0.2997/0.02585) = 1.848e-05
2 × exp(−0.3450/0.02585) = 3.205e-06
2 × exp(−0.3546/0.02585) = 2.209e-06
2 × exp(−0.4067/0.02585) = 2.938e-07
1 × exp(−0.4381/0.02585) = 4.364e-08
2 × exp(−0.4903/0.02585) = 1.158e-08
2 × exp(−0.5014/0.02585) = 7.549e-09
The other 15 orderings add 4.417e-09.
Z = 1, so F = −kT ln Z = 0.0000 eV for the cell, or 0.00 meV/atom. The mean ΔE is 0.0000 eV, so S = ln Z + ⟨ΔE⟩/kT = 0.000 + 0.001 = 0.001 k for the cell, against ln 45 = 3.807 k for a random arrangement.

The lowest ordering of F3:
P-1; a 8.926, b 11.043, c 11.250, α 97.7, β 113.0, γ 100.9
Y 2i 0.275 0.003 0.002
Y 2i 0.139 0.181 0.218
Y 2i 0.683 0.201 0.250
Y 2i 0.095 0.465 0.396
Y 2i 0.970 0.184 0.854
Y 2i 0.476 0.202 0.842
Y 2i 0.971 0.764 0.436
Y 2i 0.258 0.034 0.504
Y 2i 0.698 0.519 0.155
Y 2i 0.504 0.587 0.634
Y 2i 0.800 0.480 0.860
Y 2i 0.644 0.230 0.578
Zn 2i 0.627 0.674 0.397
Sn 2i 0.894 0.001 0.296
Sn 2i 0.642 0.696 0.941
Sn 2i 0.593 0.984 0.701
Sn 2i 0.857 0.309 0.070
Y has 10 to 15 neighbours at 2.82–4.26 Å (uncounted ones from 3.44); Zn has 6 neighbours at 2.82–3.35 Å (uncounted ones from 3.44); Sn has 9 neighbours at 3.05–3.43 Å.
Volume 28.68 Å³/atom. Energy +11.0 meV/atom.

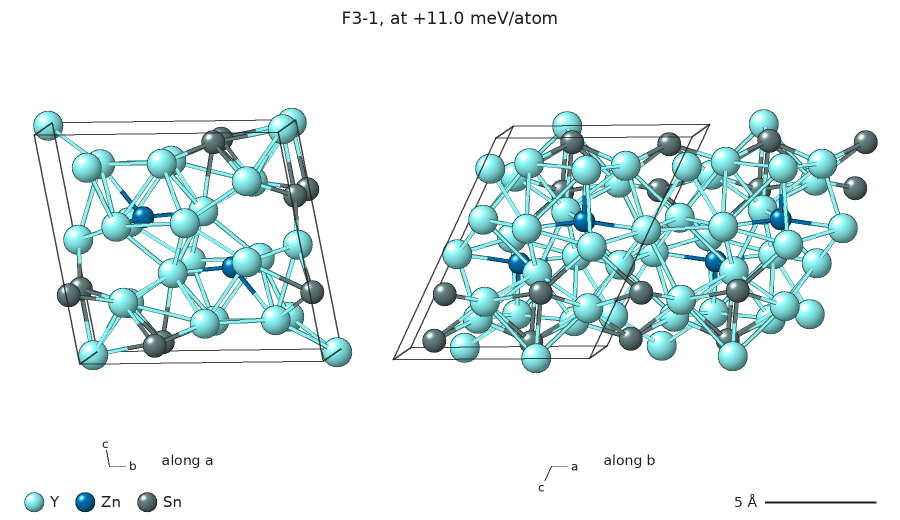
F3-1, at +11.0 meV/atom, seen along a (left) and along b (right), with its conventional cell outlined.

The special quasirandom structure of F3, relaxed:
P1; a 9.030, b 10.944, c 11.237, α 97.8, β 113.3, γ 100.9
Y 0.280 0.005 0.006
Y 0.723 0.993 0.002
Y 0.128 0.174 0.216
Y 0.691 0.196 0.251
Y 0.312 0.799 0.751
Y 0.102 0.464 0.403
Y 0.968 0.182 0.858
Y 0.478 0.194 0.846
Y 0.025 0.820 0.146
Y 0.968 0.764 0.433
Y 0.245 0.038 0.500
Y 0.743 0.957 0.491
Y 0.900 0.536 0.601
Y 0.696 0.517 0.158
Y 0.524 0.616 0.629
Y 0.876 0.827 0.794
Y 0.790 0.479 0.853
Y 0.647 0.220 0.581
Y 0.346 0.773 0.412
Y 0.491 0.400 0.369
Y 0.304 0.483 0.843
Y 0.017 0.236 0.569
Y 0.523 0.800 0.156
Y 0.200 0.514 0.141
Zn 0.617 0.667 0.388
Zn 0.893 0.000 0.298
Sn 0.381 0.338 0.613
Sn 0.641 0.693 0.940
Sn 0.358 0.304 0.057
Sn 0.588 0.973 0.698
Sn 0.107 0.000 0.706
Sn 0.855 0.310 0.069
Sn 0.143 0.688 0.933
Sn 0.409 0.022 0.302
Y has 9 to 15 neighbours at 2.88–4.25 Å (uncounted ones from 3.22); Zn has 8 or 9 neighbours at 2.88–3.43 Å; Sn has 9 neighbours at 3.03–3.49 Å.
Volume 28.66 Å³/atom. Energy +19.8 meV/atom.

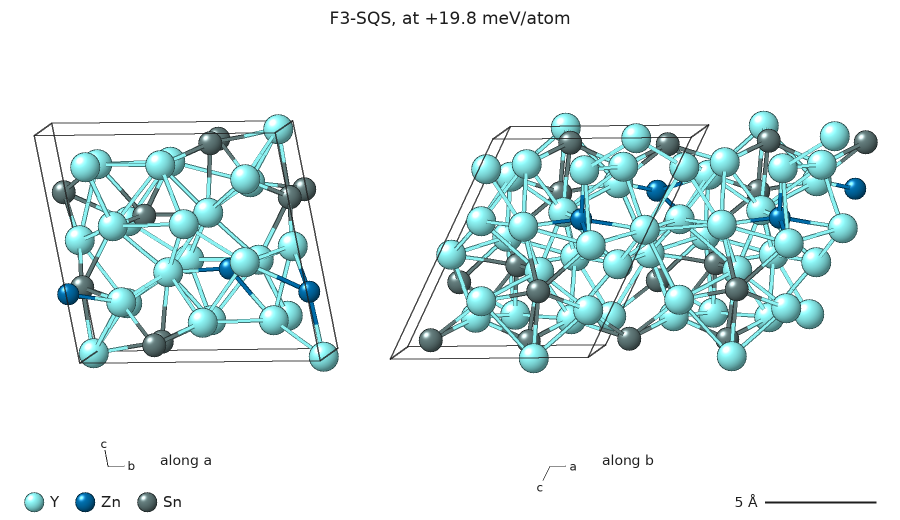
F3-SQS, at +19.8 meV/atom, seen along a (left) and along b (right), with its conventional cell outlined.

## Competing phases

75 phases of these elements were relaxed in the same potential. They are known or predicted structures, some with an element swapped. The lowest mixture of them with the composition Y12ZnSn4, by shares of the atoms, with formation energies in eV per atom:
0.2549 of Y (P63/mmc), 0.0000
0.6275 of Y5Sn3 (P63/mcm), -0.8822
0.1176 of YZn (Pm-3m), -0.3812
The mixture's formation energy is -0.5984 and that of the lowest state of Y12ZnSn4 is -0.5234 eV per atom, so the crystal lies 75.0 meV/atom above the mixture at 0 K, without zero-point energy. At 0 K in this potential, Y12ZnSn4 is unstable against decomposition into Y, Y5Sn3 and YZn. A competing phase that the list lacks would raise that height.

Other phases, with the space group that each started in, its formation energy in eV per atom and its height in meV per atom above that mixture's plane:
Y2Zn (Pnma) -0.250, +4
Y3Zn2 (P4/mmm) -0.296, +9
Y5Zn2Sn (I4/mcm) -0.475, +10
Y5Zn3 (P4/mmm) -0.275, +11
Y (R-3m) 0.011, +11
Y4Zn (C2/m) -0.138, +15
Y2Zn (Cmcm) -0.239, +15
Y (P63/mmc) 0.018, +18
Y3Zn (P4/mmm) -0.168, +22
Y5Zn (P4/mmm) -0.100, +27
Y7Zn (P4/mmm) -0.065, +30
Y (Fm-3m) 0.040, +40
Y5Zn2 (C2/c) -0.156, +62
Y5Sn3 (I4/mcm) -0.820, +63
Y2Zn (C2/c) -0.185, +69
Y2Sn (Pnma) -0.713, +71
Y6Zn5 (Immm) -0.272, +74
Y2Zn3 (Cmcm) -0.375, +83
YZn2 (Imma) -0.421, +87
YZn2 (P6/mmm) -0.414, +94
Y4Sn3 (I-43d) -0.881, +127
Y5Sn4 (Pnma) -0.900, +145
Y5Sn4 (P21/c) -0.900, +145
Y3Zn8 (Immm) -0.367, +187
YZn3 (Pnma) -0.381, +191
YZn3 (Cmcm) -0.379, +192
Y6Sn5 (Ibam) -0.873, +196
Y2Zn3Sn (Fmmm) -0.559, +214
Y11Sn10 (I4/mmm) -0.891, +229
YZn3 (P63/mmc) -0.336, +236
Y3Zn11 (Immm) -0.356, +243
Y3Zn4Sn2 (C2/m) -0.599, +262
Y6Zn23 (Fm-3m) -0.333, +271
Y2Zn5Sn (Cmcm) -0.481, +289
YZn4 (I4/mmm) -0.320, +290
YSn (Cmcm) -0.881, +296
YZn5 (P6/mmm) -0.306, +329
YZn5 (P63/mmc) -0.295, +340
YZnSn (P63/mmc) -0.692, +346
Y3Zn22 (I41/amd) -0.272, +399
YZnSn (P-6m2) -0.614, +425
Y2Zn17 (R-3m) -0.255, +427
Y2Zn17 (P63/mmc) -0.254, +428
YZn11 (I41/amd) -0.204, +495
YZn12 (I4/mmm) -0.194, +510
YZn13 (Fm-3c) -0.150, +558
Y3Sn4 (Cmcm) -0.782, +562
Y2Sn3 (P-1) -0.742, +669
Zn (P63/mmc) 0.000, +762
Zn (R-3m) 0.007, +769
Zn (Fm-3m) 0.024, +786
Y3Sn5 (Cmcm) -0.682, +788
Y3Sn5 (Fdd2) -0.673, +797
YZnSn2 (P4/nmm) -0.550, +817
YSn2 (Cmcm) -0.708, +860
YSn2 (I41/amd) -0.708, +861
YSn2 (Cmmm) -0.686, +882
Zn12Sn (I4/mmm) 0.056, +941
Zn11Sn (I41/amd) 0.050, +944
Y5Sn11 (Immm) -0.663, +955
Y3Sn7 (Cmmm) -0.634, +1013
Y2Sn5 (Pmmn) -0.616, +1064
Y2Sn5 (Cmmm) -0.578, +1102
Y5Sn13 (Immm) -0.594, +1105
YSn3 (Cmcm) -0.545, +1220
YSn3 (Pm-3m) -0.496, +1268
Sn (Fd-3m) 0.000, +2352
Sn (I41/amd) 0.015, +2368
Sn (Pm-3n) 0.062, +2414
Sn (I4/mmm) 0.064, +2416

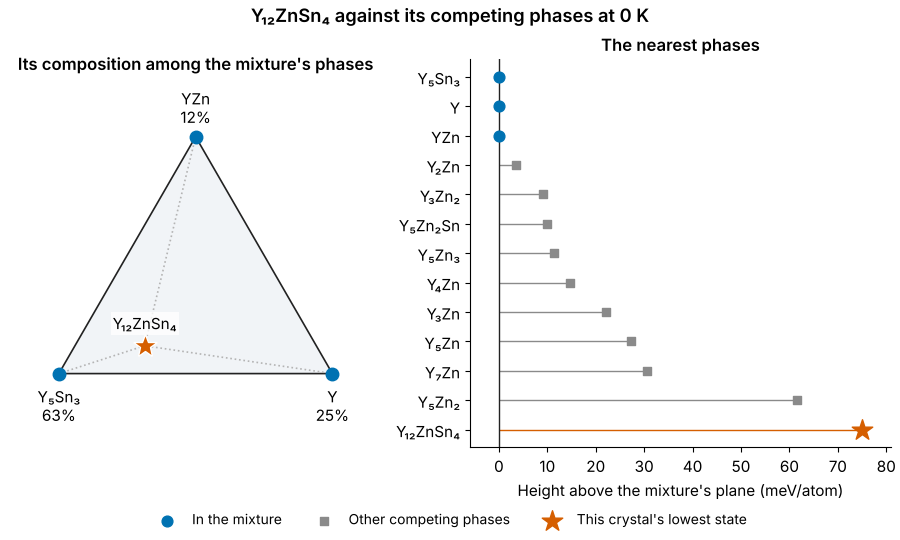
At 0 K the lowest state of Y12ZnSn4 lies 75.0 meV/atom above the lowest mixture of the competing phases that were tried, which by shares of the atoms is 63% Y5Sn3, 25% Y and 12% YZn. On the right, the lowest form of each nearby phase is set against a plane through the mixture's energies.

## The polymorphs against temperature

A polymorph is one ordered structure, or one framework with all its orderings, and states of nearly the same structure count as one. Its free energy is its static energy, with the free energy of its own orderings if it has any, plus harmonic vibrations, which for a framework are interpolated between those of up to three orderings. The symmetry copies of a framework's lowest ordering don't count as entropy in it. Polymorphs don't mix: at each temperature the crystal takes the one of lowest free energy. The harmonic estimate flatters floppy frameworks, above all when hot, and knows nothing of melting. Orderings are worked out for only a few frameworks at most, so any other polymorph has no entropy of mixing, and its free energy is an upper bound.

The polymorphs in order of free energy at 300 K, with the space group (at a tolerance of its own, so it can differ from the other tables') and the volume in Å³/atom of the lowest state, and the energy in meV per atom above the products: static, and then the free energy at 100, 300, 600 and 900 K:
F1, C2/m, 28.37: +75.0; +74.6, +73.9, +72.3, +69.9 (orderings of one framework)
F2, Cm, 28.66: +84.7; +81.7, +76.3, +68.1, +60.2 (orderings of one framework; soft modes, so its free energy is rough)
F3, P-1, 28.68: +86.0; +84.1, +80.9, +75.8, +70.5 (orderings of one framework)
S24, P1, 28.47: +94.3; +91.5, +86.9, +79.8, +72.5 (soft modes, so its free energy is rough)
S17, P-1, 28.83: +92.3; +90.5, +87.2, +82.2, +77.2
S16, R3, 28.06: +92.2; +90.5, +87.7, +83.3, +79.0
S36, P-1, 28.65: +95.6; +93.0, +88.4, +81.2, +74.0 (its lowest state is S35; soft modes, so its free energy is rough)
S18, P31c, 28.06: +92.6; +91.0, +88.5, +84.4, +80.4
S28, P2/c, 28.72: +94.7; +92.5, +88.7, +82.8, +76.8
S33, P1, 28.83: +95.5; +93.0, +88.7, +82.0, +75.3 (soft modes, so its free energy is rough)
S29, P-1, 28.49: +94.8; +92.8, +89.6, +84.6, +79.6
S27, Ima2, 28.91: +94.5; +92.8, +89.8, +85.2, +80.5
S42, P1, 28.88: +95.9; +93.7, +89.9, +84.0, +78.1
S44, P1, 28.85: +96.0; +93.8, +89.9, +83.9, +77.9
S47, Pm, 28.95: +96.3; +94.2, +90.4, +84.7, +77.7 (soft modes, so its free energy is rough)
S65, Cmcm, 28.22: +99.0; +96.3, +91.7, +84.7, +77.6 (soft modes, so its free energy is rough)
S106, P1, 28.21: +105.8; +102.1, +95.7, +85.2, +74.7 (its lowest state is S102; soft modes, so its free energy is rough)
S104, P1, 28.31: +106.3; +102.6, +96.4, +86.7, +76.9 (vibrations borrowed from the most alike state; soft modes, so its free energy is rough)

Would Y12ZnSn4 split into other compounds? At each temperature in K, its lowest polymorph, that polymorph's free energy in meV per atom above the products', so that it splits where this is positive, and the reaction:
0 (static): S1, +75.0; 3 Y12ZnSn4 → 13 Y + 4 Y5Sn3 + 3 YZn
100: F1, +74.6; 3 Y12ZnSn4 → 13 Y + 4 Y5Sn3 + 3 YZn
200: F1, +74.2; 3 Y12ZnSn4 → 13 Y + 4 Y5Sn3 + 3 YZn
300: F1, +73.9; 3 Y12ZnSn4 → 13 Y + 4 Y5Sn3 + 3 YZn
450: F2, +72.2; 3 Y12ZnSn4 → 13 Y + 4 Y5Sn3 + 3 YZn
600: F2, +68.1; 3 Y12ZnSn4 → 13 Y + 4 Y5Sn3 + 3 YZn
750: F2, +64.1; 3 Y12ZnSn4 → 13 Y + 4 Y5Sn3 + 3 YZn
900: F2, +60.2; 3 Y12ZnSn4 → 13 Y + 4 Y5Sn3 + 3 YZn

In this potential, at 100, 200, 300, 450, 600, 750 and 900 K Y12ZnSn4 is unstable, and would split into Y, Y5Sn3 and YZn. The products are the lowest mixture of the competing phases at each temperature, as ordered harmonic solids or ideal gases at 1 bar. There are no liquids, so a temperature at which a gas appears is rough. They form no solid solutions, which flatters a hot crystal. Nothing here says how fast it would split.

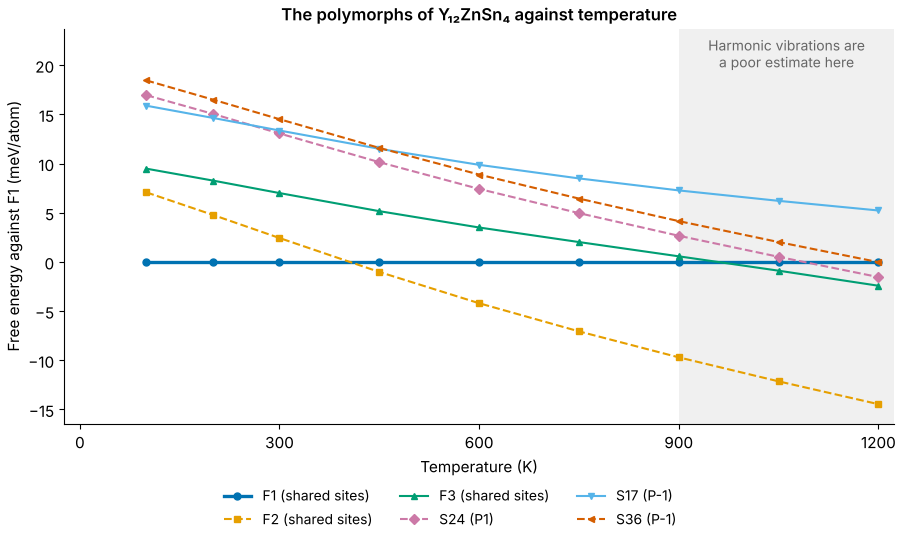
The free energies of the 6 polymorphs that come nearest to the lowest at some temperature up to 900 K, each with harmonic vibrations and any orderings of its own. The lowest is F1 from 100 to 300 K and F2 from 450 to 900 K. The next is F2 at 300 K, 2.4 meV/atom higher, and F1 at 900 K, 9.7 meV/atom higher. Dashed lines are rough: F2, S24 and S36 owe much to soft modes, where the harmonic estimate is poor.

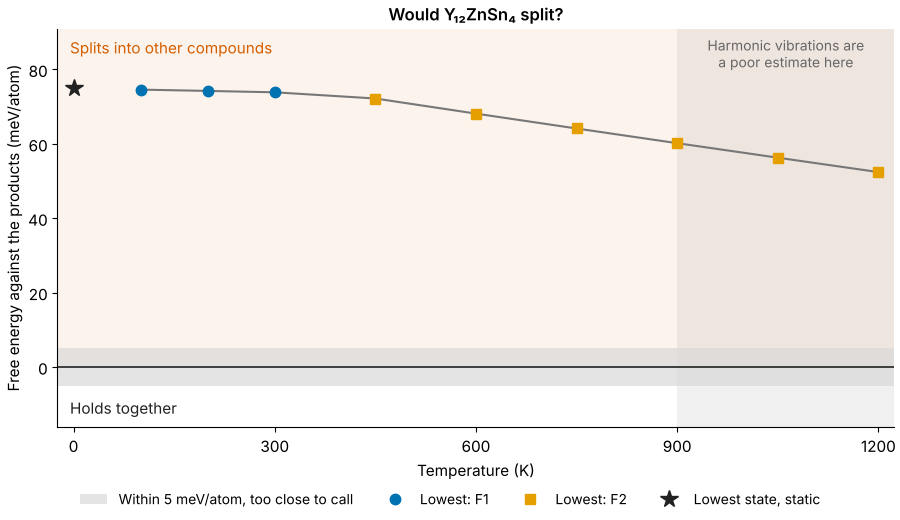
The free energy of the lowest polymorph against the lowest products at each temperature, in the learned potential with harmonic vibrations on both sides. It lies at +73.9 meV/atom at 300 K and +60.2 at 900 K. F2 owes much to soft modes, where the harmonic estimate is poor. The products are Y, Y5Sn3 and YZn at 300 K, and the same at 900 K. They form no solid solutions, and nothing is allowed to melt.
